# Powder patterns and thermal motion: Na3Li3In3Ga3Cu4C4, polymorph S1

DFT here is VASP in r²SCAN+rVV10.

The nominal charges in Na3Li3In3Ga3Cu4C4 are Na +1, Li +1, In +1, Ga +1, Cu +1 and C -4.

The phonons here are calculated in the learned interatomic potential that was used for the structure search.

A powder pattern is how a laboratory would recognise the phase. The lines' places follow from the cell by Bragg's law, λ = 2d sin θ, and their strengths from the structure factor F = Σ f·exp(−2π² g·U·g)·exp(2πi g·r), summed over the atoms. Here g is the reciprocal vector of length 1/d, r an atom's place, U its tensor of mean square displacements, and f its scattering strength. For X-rays f starts at the atomic number and falls with sin θ/λ, and for neutrons it's a fixed length, which doesn't grow with the atomic number. Both come from standard tables for neutral, natural atoms. The wavelength is set to λ = 1.5406 Å (copper Kα₁) throughout.

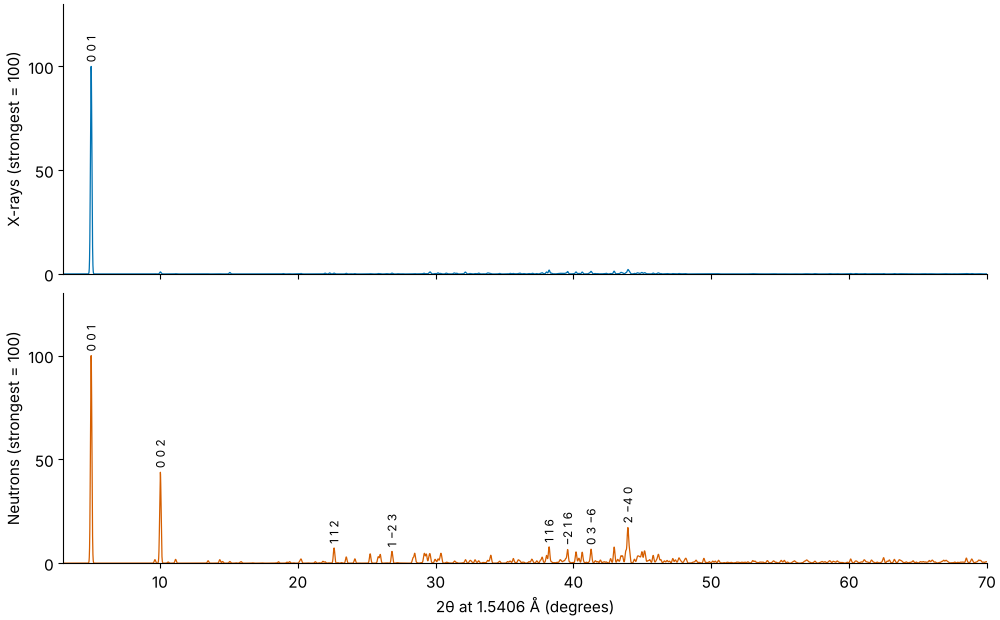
The calculated powder pattern of S1, for X-rays (top) and neutrons (bottom). Lines are given a full width of 0.12°, and some strong peaks are labelled, in the conventional cell of S1, by the reflection that adds the most at their top.

## Polymorph S1

DFT's static cell, in P1, has a = 6.302, b = 9.293 and c = 17.653 Å, with α = 92.2°, β = 97.0° and γ = 101.7°. The thermal strain comes from the learned potential's phonons in twelve strained cells. To first order it is the elastic compliance times Σ E·γ/V, where E is a mode's energy with its zero-point part, γ its Grüneisen tensor and V the volume. At 300 K that gives 0.94%, 0.97% and 0.76% along a, b and c. The cell then has a = 6.361, b = 9.383 and c = 17.786 Å, with α = 92.0°, β = 97.1° and γ = 101.8°, which is 2.7% larger in volume. The fractional coordinates are left as DFT's.

### Thermal motion

An atom of mass m has U = Σ E·e·e*/(m·ω²), averaged over the mesh's wave vectors and summed over the branches, where E is a mode's energy with its zero-point part and e the atom's part of its eigenvector. These come from the learned potential's harmonic phonons, on a mesh of 10×8×4. A finite mesh misses a little of the longest waves' motion. At 300 K the distinct sites have the following, in Å², with B = 8π²U for the mean.

| Element and Wyckoff letter | x | y | z | Least U | Middle | Greatest | Mean U | B |
| --- | --- | --- | --- | --- | --- | --- | --- | --- |
| Li a | 0.6515 | 0.3445 | 0.3933 | 0.0166 | 0.0191 | 0.0299 | 0.0219 | 1.73 |
| Li a | 0.1455 | 0.9983 | 0.1825 | 0.0142 | 0.0304 | 0.0475 | 0.0307 | 2.42 |
| Li a | 0.6250 | 0.8439 | 0.1697 | 0.0142 | 0.0401 | 0.0751 | 0.0431 | 3.40 |
| Li a | 0.4578 | 0.0116 | 0.3868 | 0.0184 | 0.0204 | 0.0223 | 0.0204 | 1.61 |
| Li a | 0.1682 | 0.3762 | 0.3963 | 0.0175 | 0.0196 | 0.0367 | 0.0246 | 1.94 |
| Li a | 0.2916 | 0.6998 | 0.3999 | 0.0169 | 0.0182 | 0.0341 | 0.0231 | 1.82 |
| Li a | 0.8049 | 0.6261 | 0.2279 | 0.0181 | 0.0211 | 0.0377 | 0.0256 | 2.02 |
| Li a | 0.7925 | 0.6550 | 0.3841 | 0.0181 | 0.0209 | 0.0247 | 0.0212 | 1.68 |
| Li a | 0.3063 | 0.6687 | 0.2525 | 0.0147 | 0.0169 | 0.0437 | 0.0251 | 1.98 |
| C a | 0.3960 | 0.5380 | 0.4763 | 0.0129 | 0.0207 | 0.0567 | 0.0301 | 2.38 |
| C a | 0.5838 | 0.5311 | 0.4629 | 0.0132 | 0.0313 | 0.0472 | 0.0305 | 2.41 |
| C a | 0.2687 | 0.1205 | 0.2856 | 0.0123 | 0.0176 | 0.0198 | 0.0166 | 1.31 |
| C a | 0.3242 | 0.2143 | 0.3410 | 0.0123 | 0.0197 | 0.0228 | 0.0183 | 1.44 |
| C a | 0.7517 | 0.1485 | 0.4577 | 0.0188 | 0.0202 | 0.0288 | 0.0226 | 1.78 |
| C a | 0.9272 | 0.2423 | 0.4611 | 0.0180 | 0.0211 | 0.0305 | 0.0232 | 1.83 |
| C a | 0.6569 | 0.7820 | 0.2849 | 0.0138 | 0.0150 | 0.0199 | 0.0162 | 1.28 |
| C a | 0.5622 | 0.8154 | 0.3393 | 0.0140 | 0.0178 | 0.0226 | 0.0181 | 1.43 |
| C a | 0.2253 | 0.9077 | 0.4624 | 0.0164 | 0.0189 | 0.0308 | 0.0221 | 1.74 |
| C a | 0.0582 | 0.8065 | 0.4570 | 0.0179 | 0.0196 | 0.0270 | 0.0215 | 1.70 |
| C a | 0.0517 | 0.5477 | 0.3116 | 0.0121 | 0.0150 | 0.0183 | 0.0151 | 1.20 |
| C a | 0.8765 | 0.4574 | 0.3158 | 0.0120 | 0.0165 | 0.0191 | 0.0159 | 1.25 |
| Na a | 0.5092 | 0.5258 | 0.6162 | 0.0206 | 0.0279 | 0.0448 | 0.0311 | 2.46 |
| Na a | 0.6861 | 0.8587 | 0.4931 | 0.0166 | 0.0356 | 0.0430 | 0.0318 | 2.51 |
| Na a | 0.0994 | 0.3295 | 0.2234 | 0.0156 | 0.0214 | 0.0260 | 0.0210 | 1.66 |
| Na a | 0.5792 | 0.2629 | 0.2256 | 0.0142 | 0.0261 | 0.0397 | 0.0267 | 2.10 |
| Na a | 0.9994 | 0.5348 | 0.5071 | 0.0177 | 0.0196 | 0.0339 | 0.0237 | 1.87 |
| Na a | 0.8854 | 0.2038 | 0.6110 | 0.0240 | 0.0351 | 0.0535 | 0.0376 | 2.97 |
| Na a | 0.3465 | 0.1952 | 0.4986 | 0.0195 | 0.0307 | 0.0452 | 0.0318 | 2.51 |
| Na a | 0.9519 | 0.0100 | 0.3602 | 0.0166 | 0.0261 | 0.0269 | 0.0232 | 1.83 |
| Na a | 0.2520 | 0.8879 | 0.6084 | 0.0221 | 0.0327 | 0.0428 | 0.0325 | 2.57 |
| Cu a | 0.6644 | 0.5707 | 0.8666 | 0.0085 | 0.0215 | 0.0230 | 0.0177 | 1.39 |
| Cu a | 0.0525 | 0.4906 | 0.9969 | 0.0097 | 0.0122 | 0.0172 | 0.0130 | 1.03 |
| Cu a | 0.0132 | 0.7373 | 0.9494 | 0.0081 | 0.0106 | 0.0160 | 0.0116 | 0.91 |
| Cu a | 0.0219 | 0.2578 | 0.8791 | 0.0090 | 0.0135 | 0.0219 | 0.0148 | 1.17 |
| Cu a | 0.3654 | 0.1609 | 0.9170 | 0.0079 | 0.0095 | 0.0275 | 0.0150 | 1.18 |
| Cu a | 0.3683 | 0.4229 | 0.9442 | 0.0081 | 0.0095 | 0.0208 | 0.0128 | 1.01 |
| Cu a | 0.7742 | 0.8655 | 0.0348 | 0.0102 | 0.0161 | 0.1096 | 0.0453 | 3.58 |
| Cu a | 0.3163 | 0.8915 | 0.8808 | 0.0077 | 0.0139 | 0.0209 | 0.0142 | 1.12 |
| Cu a | 0.6764 | 0.8308 | 0.8969 | 0.0077 | 0.0125 | 0.0420 | 0.0207 | 1.64 |
| Cu a | 0.7158 | 0.0943 | 0.9634 | 0.0080 | 0.0130 | 0.0204 | 0.0138 | 1.09 |
| Cu a | 0.0708 | 0.5300 | 0.8554 | 0.0101 | 0.0129 | 0.0390 | 0.0207 | 1.63 |
| Cu a | 0.7158 | 0.5874 | 0.0142 | 0.0080 | 0.0197 | 0.0278 | 0.0185 | 1.46 |
| Ga a | 0.7530 | 0.3761 | 0.7713 | 0.0135 | 0.0177 | 0.0292 | 0.0201 | 1.59 |
| Ga a | 0.7275 | 0.3411 | 0.0673 | 0.0125 | 0.0165 | 0.0474 | 0.0255 | 2.01 |
| Ga a | 0.9431 | 0.7512 | 0.8063 | 0.0108 | 0.0185 | 0.0219 | 0.0171 | 1.35 |
| Ga a | 0.7104 | 0.3453 | 0.9206 | 0.0088 | 0.0107 | 0.0153 | 0.0116 | 0.92 |
| Ga a | 0.0218 | 0.9992 | 0.9274 | 0.0067 | 0.0079 | 0.0248 | 0.0132 | 1.04 |
| Ga a | 0.3257 | 0.3878 | 0.7988 | 0.0121 | 0.0151 | 0.0245 | 0.0172 | 1.36 |
| Ga a | 0.4207 | 0.2234 | 0.6814 | 0.0114 | 0.0174 | 0.0370 | 0.0219 | 1.73 |
| Ga a | 0.7974 | 0.0982 | 0.1179 | 0.0131 | 0.0163 | 0.0257 | 0.0184 | 1.45 |
| Ga a | 0.3881 | 0.6841 | 0.9647 | 0.0072 | 0.0149 | 0.0261 | 0.0161 | 1.27 |
| In a | 0.4355 | 0.7171 | 0.7683 | 0.0141 | 0.0179 | 0.0200 | 0.0173 | 1.37 |
| In a | 0.1545 | 0.2301 | 0.0440 | 0.0109 | 0.0133 | 0.0206 | 0.0149 | 1.18 |
| In a | 0.4150 | 0.5194 | 0.1111 | 0.0120 | 0.0131 | 0.0179 | 0.0143 | 1.13 |
| In a | 0.0246 | 0.5578 | 0.6867 | 0.0121 | 0.0157 | 0.0930 | 0.0403 | 3.18 |
| In a | 0.3804 | 0.9664 | 0.0422 | 0.0123 | 0.0136 | 0.0199 | 0.0153 | 1.21 |
| In a | 0.6341 | 0.0627 | 0.8007 | 0.0118 | 0.0142 | 0.0167 | 0.0142 | 1.12 |
| In a | 0.1321 | 0.0662 | 0.7713 | 0.0133 | 0.0142 | 0.0189 | 0.0155 | 1.22 |
| In a | 0.7757 | 0.8598 | 0.6711 | 0.0113 | 0.0168 | 0.0450 | 0.0244 | 1.92 |
| In a | 0.0736 | 0.7192 | 0.1062 | 0.0115 | 0.0151 | 0.0178 | 0.0148 | 1.17 |

| T (K) | Mean U of Li | Mean U of C | Mean U of Na | Mean U of Cu | Mean U of Ga | Mean U of In |
| --- | --- | --- | --- | --- | --- | --- |
| 0 | 0.0093 | 0.0061 | 0.0062 | 0.0026 | 0.0025 | 0.0021 |
| 100 | 0.0125 | 0.0091 | 0.0111 | 0.0066 | 0.0064 | 0.0066 |
| 200 | 0.0189 | 0.0147 | 0.0197 | 0.0123 | 0.0121 | 0.0128 |
| 300 | 0.0262 | 0.0208 | 0.0288 | 0.0182 | 0.0179 | 0.0190 |
| 400 | 0.0339 | 0.0272 | 0.0381 | 0.0241 | 0.0237 | 0.0253 |
| 600 | 0.0496 | 0.0402 | 0.0568 | 0.0360 | 0.0355 | 0.0378 |
| 900 | 0.0736 | 0.0599 | 0.0849 | 0.0539 | 0.0532 | 0.0567 |

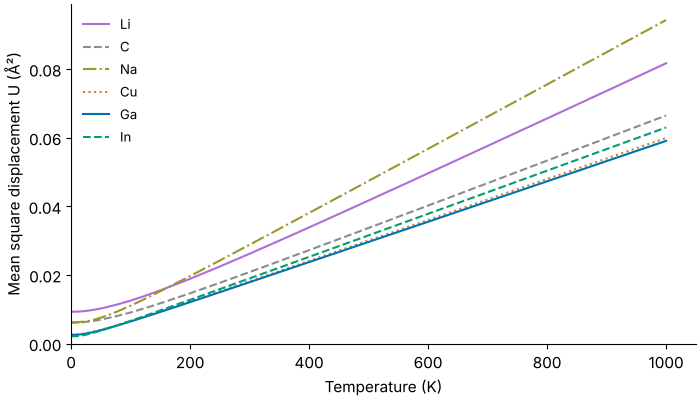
The harmonic mean square displacement along one direction in S1, averaged over directions and over each element's atoms. What remains at 0 K is zero-point motion.

### The strongest X-ray line, worked through

For 0 0 1, d = 17.6177 Å, so 2θ = 5.01° and sin θ/λ = 0.0284 per Å. Each element's sum is over its atoms in the calculated cell of 60, and holds their phases and thermal factors.

| Element | f (electrons) | Sum, real part | Imaginary part |
| --- | --- | --- | --- |
| Li | 2.90 | −2.870 | 6.902 |
| C | 5.92 | −8.115 | 6.858 |
| Na | 10.85 | −5.599 | 0.812 |
| Cu | 28.81 | 10.227 | −4.594 |
| Ga | 30.76 | 4.759 | −3.841 |
| In | 48.66 | 3.175 | −2.937 |

Adding f times each sum gives |F| = 577.8 electrons. The line's strength is |F|² times the number of equivalent reflections, 2, times the Lorentz and polarisation factor (1 + cos²2θ)/(sin²θ·cos θ) = 1043.2. Neutrons have the same form without the factor 1 + cos²2θ.

### Lines

From 2θ = 3.1° to 70°, 83 distinct reflections reach 1% of the strongest for X-rays or for neutrons. Reflections that overlap are listed apart.

| h k l | d (Å) | 2θ (°) | Equivalents | X-ray F (electrons) | X-ray strength (strongest = 100) | Neutron F (fm) | Neutron strength (strongest = 100) |
| --- | --- | --- | --- | --- | --- | --- | --- |
| 0 0 1 | 17.6177 | 5.01 | 2 | 577.8 | 100.0 | 70.2 | 100.0 |
| 0 1 0 | 9.1676 | 9.64 | 2 | 28.7 | 0.1 | 17.4 | 1.7 |
| 0 0 2 | 8.8089 | 10.03 | 2 | 115.6 | 1.0 | 92.8 | 43.8 |
| 0 1 1 | 7.9361 | 11.14 | 2 | 44.0 | 0.1 | 20.9 | 1.8 |
| 0 1 −2 | 6.5553 | 13.50 | 2 | 37.9 | 0.1 | 20.2 | 1.2 |
| 1 1 −2 | 4.3826 | 20.25 | 2 | 70.7 | 0.1 | 29.8 | 1.1 |
| 1 1 2 | 3.9262 | 22.63 | 2 | 105.4 | 0.2 | 61.1 | 3.8 |
| 1 1 −3 | 3.9232 | 22.65 | 2 | 128.8 | 0.2 | 58.7 | 3.5 |
| −1 2 2 | 3.7794 | 23.52 | 2 | 152.5 | 0.3 | 55.9 | 3.0 |
| 1 −2 2 | 3.6828 | 24.15 | 2 | 113.1 | 0.2 | 47.8 | 2.1 |
| 0 0 5 | 3.5235 | 25.26 | 2 | 101.3 | 0.1 | 73.4 | 4.5 |
| 1 1 3 | 3.4466 | 25.83 | 2 | 104.2 | 0.1 | 43.7 | 1.5 |
| 1 1 −4 | 3.4438 | 25.85 | 2 | 96.3 | 0.1 | 44.6 | 1.6 |
| −1 2 3 | 3.4261 | 25.99 | 2 | 116.1 | 0.1 | 72.8 | 4.2 |
| 1 −2 3 | 3.3192 | 26.84 | 2 | 201.2 | 0.4 | 87.5 | 5.7 |
| −2 1 1 | 3.1446 | 28.36 | 2 | 79.0 | 0.1 | 60.1 | 2.4 |
| 2 −1 0 | 3.1305 | 28.49 | 2 | 133.3 | 0.2 | 84.0 | 4.7 |
| −2 1 2 | 3.0619 | 29.14 | 2 | 72.6 | 0.0 | 48.2 | 1.5 |
| 0 3 0 | 3.0559 | 29.20 | 2 | 55.0 | 0.0 | 77.1 | 3.7 |
| 0 3 −1 | 3.0424 | 29.33 | 2 | 59.2 | 0.0 | 78.6 | 3.9 |
| 2 −1 1 | 3.0235 | 29.52 | 2 | 143.2 | 0.2 | 57.7 | 2.1 |
| 1 1 4 | 3.0160 | 29.60 | 2 | 188.6 | 0.3 | 65.1 | 2.6 |
| 1 1 −5 | 3.0135 | 29.62 | 2 | 280.8 | 0.6 | 45.3 | 1.3 |
| 0 3 1 | 2.9804 | 29.96 | 2 | 156.3 | 0.2 | 51.1 | 1.6 |
| 1 −2 4 | 2.9585 | 30.18 | 2 | 210.7 | 0.3 | 57.1 | 1.9 |
| 0 3 −2 | 2.9434 | 30.34 | 2 | 171.9 | 0.2 | 67.0 | 2.6 |
| 0 0 6 | 2.9363 | 30.42 | 2 | 108.1 | 0.1 | 77.6 | 3.5 |
| 0 1 6 | 2.7479 | 32.56 | 2 | 102.4 | 0.1 | 44.5 | 1.0 |
| −1 2 5 | 2.7229 | 32.87 | 2 | 161.4 | 0.2 | 55.9 | 1.6 |
| 1 −2 5 | 2.6336 | 34.01 | 2 | 132.6 | 0.1 | 87.3 | 3.6 |
| 0 0 7 | 2.5168 | 35.64 | 2 | 208.0 | 0.2 | 71.3 | 2.2 |
| −1 2 6 | 2.4297 | 36.97 | 2 | 118.9 | 0.1 | 63.3 | 1.6 |
| 0 2 6 | 2.4065 | 37.34 | 2 | 188.4 | 0.2 | 50.1 | 1.0 |
| 0 3 −5 | 2.3818 | 37.74 | 2 | 330.6 | 0.5 | 81.3 | 2.6 |
| 2 2 −1 | 2.3627 | 38.06 | 2 | 452.6 | 0.9 | 97.8 | 3.7 |
| 1 1 6 | 2.3519 | 38.24 | 2 | 536.6 | 1.3 | 118.2 | 5.3 |
| 1 1 −7 | 2.3503 | 38.26 | 2 | 316.6 | 0.5 | 61.2 | 1.4 |
| 1 3 −4 | 2.3044 | 39.06 | 2 | 166.3 | 0.1 | 54.0 | 1.1 |
| 2 2 1 | 2.2825 | 39.45 | 2 | 253.3 | 0.3 | 57.6 | 1.2 |
| −2 1 6 | 2.2749 | 39.58 | 2 | 516.3 | 1.1 | 134.3 | 6.5 |
| 0 3 5 | 2.2417 | 40.20 | 2 | 455.5 | 0.9 | 120.0 | 5.0 |
| −1 4 2 | 2.2307 | 40.40 | 2 | 257.6 | 0.3 | 74.8 | 1.9 |
| 2 −1 5 | 2.2182 | 40.64 | 2 | 477.1 | 0.9 | 123.6 | 5.2 |
| 0 3 −6 | 2.1851 | 41.28 | 2 | 547.1 | 1.2 | 137.6 | 6.3 |
| 0 2 7 | 2.1513 | 41.96 | 2 | 188.3 | 0.1 | 67.7 | 1.5 |
| −1 1 8 | 2.1156 | 42.70 | 2 | 186.4 | 0.1 | 71.6 | 1.6 |
| 1 1 7 | 2.1041 | 42.95 | 2 | 427.9 | 0.6 | 112.2 | 3.9 |
| 1 1 −8 | 2.1028 | 42.98 | 2 | 364.6 | 0.5 | 100.3 | 3.1 |
| −2 1 7 | 2.0807 | 43.46 | 2 | 422.6 | 0.6 | 91.3 | 2.5 |
| 3 0 −1 | 2.0755 | 43.57 | 2 | 376.0 | 0.5 | 103.5 | 3.2 |
| 3 0 −2 | 2.0651 | 43.80 | 2 | 356.6 | 0.4 | 130.3 | 5.1 |
| 2 −4 0 | 2.0588 | 43.94 | 2 | 605.5 | 1.2 | 201.6 | 12.1 |
| 3 0 0 | 2.0573 | 43.98 | 2 | 448.4 | 0.7 | 123.4 | 4.5 |
| −2 4 1 | 2.0529 | 44.08 | 2 | 500.7 | 0.8 | 131.1 | 5.1 |
| 2 −4 1 | 2.0370 | 44.44 | 2 | 275.9 | 0.2 | 72.0 | 1.5 |
| 2 −1 6 | 2.0294 | 44.61 | 2 | 270.1 | 0.2 | 68.3 | 1.4 |
| 3 0 −3 | 2.0275 | 44.66 | 2 | 271.9 | 0.2 | 67.1 | 1.3 |
| 1 4 −1 | 2.0240 | 44.74 | 2 | 269.0 | 0.2 | 92.3 | 2.5 |
| −2 4 2 | 2.0199 | 44.84 | 2 | 258.5 | 0.2 | 91.7 | 2.4 |
| 1 4 0 | 2.0148 | 44.96 | 2 | 419.7 | 0.6 | 113.8 | 3.7 |
| 3 0 1 | 2.0129 | 45.00 | 2 | 259.2 | 0.2 | 87.9 | 2.2 |
| 1 4 −2 | 2.0069 | 45.14 | 2 | 337.9 | 0.4 | 121.4 | 4.2 |
| 0 3 −7 | 2.0038 | 45.21 | 2 | 349.7 | 0.4 | 104.1 | 3.1 |
| 2 −4 2 | 1.9899 | 45.55 | 2 | 114.3 | 0.0 | 67.0 | 1.3 |
| 1 4 1 | 1.9801 | 45.79 | 2 | 358.0 | 0.4 | 105.7 | 3.1 |
| −1 2 8 | 1.9697 | 46.04 | 2 | 145.1 | 0.1 | 61.2 | 1.0 |
| 1 4 −3 | 1.9652 | 46.15 | 2 | 277.4 | 0.2 | 69.0 | 1.3 |
| 2 −2 6 | 1.9645 | 46.17 | 2 | 244.3 | 0.2 | 70.7 | 1.4 |
| 0 0 9 | 1.9575 | 46.35 | 2 | 202.2 | 0.1 | 65.1 | 1.2 |
| −2 1 8 | 1.9063 | 47.67 | 2 | 235.4 | 0.2 | 86.4 | 1.9 |
| 0 3 7 | 1.8869 | 48.19 | 2 | 158.0 | 0.1 | 72.4 | 1.3 |
| 2 −1 7 | 1.8607 | 48.91 | 2 | 92.6 | 0.0 | 68.9 | 1.2 |
| 2 −4 6 | 1.6596 | 55.31 | 2 | 110.7 | 0.0 | 78.7 | 1.3 |
| 3 −3 5 | 1.6173 | 56.89 | 2 | 177.3 | 0.1 | 72.7 | 1.0 |
| 3 −3 6 | 1.5379 | 60.12 | 2 | 321.8 | 0.2 | 96.8 | 1.7 |
| −3 3 8 | 1.5039 | 61.62 | 2 | 173.8 | 0.0 | 77.3 | 1.0 |
| −1 5 7 | 1.4844 | 62.52 | 2 | 271.8 | 0.1 | 103.8 | 1.8 |
| 3 3 −6 | 1.4609 | 63.64 | 2 | 191.6 | 0.1 | 78.4 | 1.0 |
| 3 2 6 | 1.4177 | 65.82 | 2 | 214.1 | 0.1 | 82.9 | 1.1 |
| −1 2 12 | 1.3979 | 66.88 | 2 | 235.2 | 0.1 | 85.5 | 1.1 |
| 1 −2 12 | 1.3683 | 68.52 | 2 | 310.6 | 0.1 | 112.9 | 1.9 |
| 3 3 −8 | 1.3614 | 68.92 | 2 | 255.1 | 0.1 | 92.8 | 1.3 |
| 0 1 −13 | 1.3527 | 69.43 | 2 | 181.3 | 0.0 | 89.8 | 1.2 |

## Limits

As a test, six supercells were drawn from the harmonic phonons' own distribution of displacements, with zero-point motion. This is the rms force that the harmonic constants miss in them, as a share of the whole, at the first of 100, 300 and 600 K where it passes 40%. The test's supercell is smaller than the phonons', and has harmonic constants of its own. A large share need not shift an element's mean frequency much.

| T (K) | All atoms of S1 | Li | C | Na | Cu | Ga | In |
| --- | --- | --- | --- | --- | --- | --- | --- |
| 100 | 48% | 30% | 49% | 25% | 29% | 30% | 24% |

Texture, absorption, anomalous scattering and diffuse scattering are left out. Neutrons are strongly absorbed by natural In, and that absorption is left out. In S1 48% of the rms force at 100 K isn't harmonic, so its values at that temperature and above are rough. No separate long-range electric term is added to the phonons, so the splitting of longitudinal from transverse optical modes is missing at Γ and rough near it.


DFT did not finish relaxing S1, so its peaks' angles, and their shifts in the learned potential's cell, are for a cell that isn't
  at DFT's minimum.